# The orderings of NaB4SbF16 on framework F3

The nominal charges in NaB4SbF16 are Na +1, B +3, Sb +3 and F -1. This lists ways in which its elements can be arranged on one framework, each relaxed, atoms and cell together. These energies come from a learned interatomic potential, not from DFT, and are for static structures at zero pressure.

Framework F3 was taken from state S12. In its cell of 44 atoms, B and Sb share sites, which gives 45 arrangements. With the shared sites taken as alike it has space group P1, and 1 symmetry operations map the cell on itself. Symmetry leaves 45 distinct ones, and all were relaxed. In 39 the atoms left the framework as they relaxed.

The mean cell, in Å and degrees: a 6.626, b 9.052, c 11.340, α 65.4, β 74.6, γ 87.0
Its other atoms, in fractional coordinates:
Na 0.252 0.225 0.364
Na 0.601 0.754 0.353
F 0.734 0.006 0.264
F 0.211 0.549 0.269
F 0.108 0.757 0.715
F 0.895 0.342 0.670
F 0.234 0.941 0.490
F 0.558 0.484 0.478
F 0.567 0.768 0.562
F 0.341 0.261 0.538
F 0.180 0.678 0.532
F 0.615 0.228 0.641
F 0.971 0.153 0.290
F 0.946 0.702 0.345
F 0.710 0.572 0.991
F 0.406 0.065 0.046
F 0.252 0.324 0.963
F 0.974 0.844 0.916
F 0.629 0.292 0.930
F 0.516 0.783 0.001
F 0.392 0.233 0.144
F 0.704 0.662 0.153
F 0.717 0.597 0.716
F 0.298 0.329 0.721
F 0.588 0.823 0.735
F 0.940 0.284 0.491
F 0.886 0.850 0.565
F 0.890 0.084 0.695
F 0.631 0.218 0.317
F 0.311 0.793 0.271
F 0.166 0.849 0.998
F 0.850 0.260 0.100
F 0.196 0.652 0.952
F 0.977 0.117 0.939
The shared sites:
1 0.404 0.213 0.027
2 0.675 0.695 0.031
3 0.858 0.233 0.622
4 0.120 0.793 0.579
5 0.145 0.715 0.258
6 0.791 0.152 0.258
7 0.670 0.751 0.655
8 0.442 0.351 0.588
9 0.960 0.322 0.897
10 0.166 0.810 0.919

Each line gives the elements on the shared sites in that order, the space group before relaxing if it isn't P1, the number of arrangements that symmetry makes the same as this one, the relaxed volume in Å³/atom, and the energy in meV per atom above the lowest state of NaB4SbF16 that the search found. 

B B Sb B Sb B B B B B, ×1, 13.83, +35.8, left the framework
B Sb B B B B B B Sb B, ×1, 13.28, +14.1
B Sb B B B B B Sb B B, ×1, 13.53, +20.6, left the framework
B B B B B B B Sb Sb B, ×1, 13.85, +33.7, left the framework
B B B Sb B B Sb B B B, ×1, 14.52, +38.7, left the framework
Sb B Sb B B B B B B B, ×1, 14.39, +40.0, left the framework
B B B B B Sb B B Sb B, ×1, 14.91, +42.3, left the framework
Sb B B B Sb B B B B B, ×1, 14.27, +32.1, left the framework
B Sb B B B Sb B B B B, ×1, 13.86, +33.6, left the framework
B B B B B Sb B Sb B B, ×1, 14.15, +33.6, left the framework
Sb B B Sb B B B B B B, ×1, 13.67, +28.3, left the framework
B B B B B Sb B B B Sb, ×1, 13.50, +26.6, left the framework
Sb B B B B B Sb B B B, ×1, 14.89, +42.3, left the framework
B Sb B B B B B B B Sb, ×1, 13.88, +27.9, left the framework
B B Sb Sb B B B B B B, ×1, 13.92, +31.7, left the framework
B B B Sb Sb B B B B B, ×1, 14.30, +35.3, left the framework
B B B B B B B B Sb Sb, ×1, 12.59, +4.8
B B B B Sb B Sb B B B, ×1, 13.96, +36.9, left the framework
B B Sb B B B Sb B B B, ×1, 14.41, +40.8, left the framework
B B B B B B B Sb B Sb, ×1, 13.78, +41.5, left the framework
B B B B B Sb Sb B B B, ×1, 14.90, +44.3, left the framework
Sb B B B B B B B B Sb, ×1, 12.99, +13.3, left the framework
B B B Sb B Sb B B B B, ×1, 15.14, +48.3, left the framework
B B B B B B Sb B Sb B, ×1, 13.57, +46.8
B B B Sb B B B Sb B B, ×1, 13.96, +39.1, left the framework
B Sb B B B B Sb B B B, ×1, 14.34, +35.3, left the framework
B Sb B Sb B B B B B B, ×1, 15.15, +41.7, left the framework
B B B B B B Sb Sb B B, ×1, 14.85, +47.0, left the framework
B B Sb B B B B B B Sb, ×1, 13.20, +21.6, left the framework
B B B B Sb B B B B Sb, ×1, 14.96, +34.2, left the framework
B B B Sb B B B B Sb B, ×1, 13.84, +28.2, left the framework
B B B B Sb B B Sb B B, ×1, 13.95, +31.8, left the framework
B B Sb B B B B Sb B B, ×1, 15.62, +47.9, left the framework
B B B B B B Sb B B Sb, ×1, 14.18, +26.4, left the framework
B B B Sb B B B B B Sb, ×1, 13.65, +23.0, left the framework
B B B B Sb B B B Sb B, ×1, 13.58, +26.2
Sb B B B B Sb B B B B, ×1, 15.03, +44.3, left the framework
B B Sb B B B B B Sb B, ×1, 14.73, +34.4
B Sb Sb B B B B B B B, ×1, 13.54, +32.5, left the framework
B Sb B B Sb B B B B B, ×1, 14.63, +40.9, left the framework
Sb B B B B B B Sb B B, ×1, 13.69, +27.7, left the framework
B B Sb B B Sb B B B B, ×1, 15.82, +45.4, left the framework
B B B B Sb Sb B B B B, ×1, 13.99, +33.1, left the framework
Sb B B B B B B B Sb B, ×1, 14.11, +29.8
Sb Sb B B B B B B B B, ×1, 13.52, +21.3, left the framework

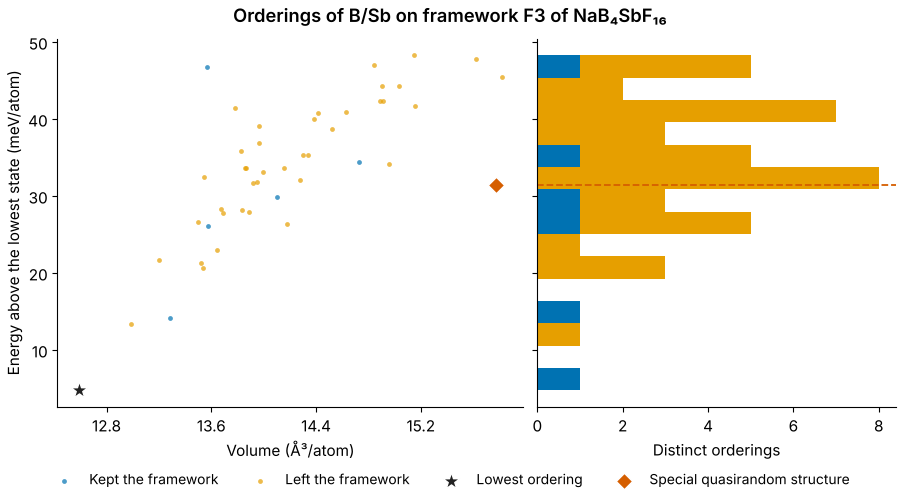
The 45 distinct orderings of B/Sb in the 44-atom cell of framework F3 lie from +4.8 to +48.3 meV/atom once relaxed. The special quasirandom structure lies at +31.4. The mean over all arrangements is +33.4. In 39 the atoms left the framework.
